# The melt: density, structure, diffusion and viscosity: Hf8GaMo4, polymorph F3

Hf8GaMo4 is treated as an alloy, with no charges.

Classical molecular dynamics of the melt in a learned interatomic potential, with diffusion from mean squared displacements and viscosity from the Green–Kubo relation. A melt has no memory of a polymorph, so this holds for the composition. The box holds 234 atoms for 82 ps, so the melt cannot part into two liquids or lose a gas as a real one might, and diffusion in so small a box is somewhat too slow. The nuclei are classical, and the potential has no explicit electrons.

A box of 234 atoms was melted at 3264 K and drawn out into a cube. Copies were run at 1.05, 1.2 and 1.35 times 2790 K, from which a slab of polymorph F3 showed signs of melting beside its melt in the runs on the crystal. The melting point may lie well below that. Each settled for 12 ps and was measured for 20 ps at zero pressure, and then ran for 50 ps at its mean volume with a weak thermostat. The time step was 3 fs.

A run is left out if it swelled to over 2.5 times the volume of the crystal at rest, as when something boils off, or if its volume drifted steadily by over 6% from the first three tenths of the measured stretch to the last three. So is any run hotter than one that swelled.

| T (K) | Volume over the crystal's | Drift (%) | Kept |
| --- | --- | --- | --- |
| 2930 | 1.12 ± 0.01 | 0.1 | yes |
| 3350 | 1.14 ± 0.01 | -0.8 | yes |
| 3770 | 1.16 ± 0.01 | -0.3 | yes |

## Density and heat capacity

The enthalpy is measured from the crystal at rest, whose volume is 19.51 Å³ per atom. Errors are from five blocks, and are doubled, since a melt's blocks are correlated. The density is 1.66054 × 144.726/V, where 144.726 is the mean atomic mass.

| T set (K) | T found (K) | Enthalpy (meV/atom) | V (Å³/atom) | Density (g/cm³) |
| --- | --- | --- | --- | --- |
| 2930 | 2915 | 1107.0 ± 25.8 | 21.82 ± 0.09 | 11.012 ± 0.048 |
| 3350 | 3383 | 1260.4 ± 23.6 | 22.23 ± 0.11 | 10.811 ± 0.052 |
| 3770 | 3763 | 1383.1 ± 30.5 | 22.61 ± 0.13 | 10.630 ± 0.061 |

A melt that is still settling, or boiling, shows a drift. These are successive tenths of each measured stretch, as the enthalpy and V.

| Tenth | 2930 K | 3350 K | 3770 K |
| --- | --- | --- | --- |
| 1 | 1154.2, 21.86 | 1236.4, 22.14 | 1354.7, 22.43 |
| 2 | 1133.1, 21.94 | 1277.5, 22.38 | 1391.1, 22.71 |
| 3 | 1109.8, 21.79 | 1277.0, 22.32 | 1430.6, 22.76 |
| 4 | 1080.1, 21.81 | 1320.0, 22.49 | 1454.8, 22.93 |
| 5 | 1076.0, 21.73 | 1242.8, 22.13 | 1383.3, 22.55 |
| 6 | 1069.4, 21.63 | 1238.1, 22.17 | 1343.9, 22.53 |
| 7 | 1096.3, 21.82 | 1255.2, 22.33 | 1375.8, 22.48 |
| 8 | 1092.7, 21.76 | 1291.4, 22.13 | 1342.0, 22.44 |
| 9 | 1116.6, 21.93 | 1240.0, 21.98 | 1380.0, 22.51 |
| 10 | 1141.9, 21.97 | 1225.4, 22.20 | 1375.2, 22.73 |

A straight line's slope is Σ (T − T̄) y / Σ (T − T̄)², with the temperatures found, and its error is from the points' errors or their scatter, whichever is larger. With y = ln V the expansion is 14.99/360843 = 42 ± 8 × 10⁻⁶/K, and with y the enthalpy the heat capacity is 117518/360843 = 0.3257 meV/K per atom, or 3.78 ± 0.54 k.

## Structure

g(r) is the density of one element's atoms at a distance r from another's, over their mean density. It was gathered in steps of 0.05 Å, and is printed in steps of 0.1 Å from the first that isn't empty.

At 2930 K:

| r (Å) | Ga–Ga | Ga–Mo | Ga–Hf | Mo–Mo | Mo–Hf | Hf–Hf |
| --- | --- | --- | --- | --- | --- | --- |
| 1.95 | 0.10 | 0 | 0 | 0 | 0 | 0 |
| 2.05 | 0 | 0 | 0 | 0.04 | 0 | 0 |
| 2.15 | 0.17 | 0 | 0.01 | 0.20 | 0.01 | 0 |
| 2.25 | 0.42 | 0.20 | 0.05 | 0.71 | 0.09 | 0 |
| 2.35 | 0.96 | 0.65 | 0.25 | 1.15 | 0.33 | 0.02 |
| 2.45 | 0.92 | 1.15 | 0.64 | 1.75 | 0.79 | 0.08 |
| 2.55 | 0.97 | 1.85 | 1.51 | 2.08 | 1.41 | 0.22 |
| 2.65 | 1.35 | 2.00 | 2.06 | 2.07 | 2.06 | 0.57 |
| 2.75 | 0.92 | 2.05 | 2.62 | 1.80 | 2.41 | 1.01 |
| 2.85 | 1.28 | 1.82 | 2.75 | 1.70 | 2.50 | 1.61 |
| 2.95 | 1.28 | 1.50 | 2.53 | 1.44 | 2.40 | 2.01 |
| 3.05 | 1.00 | 1.23 | 2.24 | 1.24 | 2.15 | 2.23 |
| 3.15 | 0.92 | 1.01 | 1.82 | 1.04 | 1.84 | 2.22 |
| 3.25 | 1.07 | 0.86 | 1.48 | 1.02 | 1.57 | 2.09 |
| 3.35 | 0.58 | 0.68 | 1.18 | 0.87 | 1.27 | 1.85 |
| 3.45 | 0.73 | 0.63 | 0.94 | 0.78 | 1.09 | 1.58 |
| 3.55 | 0.66 | 0.56 | 0.84 | 0.68 | 0.94 | 1.34 |
| 3.65 | 0.58 | 0.51 | 0.71 | 0.62 | 0.81 | 1.12 |
| 3.75 | 0.71 | 0.54 | 0.68 | 0.54 | 0.70 | 0.92 |
| 3.85 | 0.85 | 0.58 | 0.63 | 0.51 | 0.64 | 0.83 |
| 3.95 | 0.85 | 0.61 | 0.56 | 0.55 | 0.57 | 0.71 |
| 4.05 | 0.85 | 0.65 | 0.58 | 0.55 | 0.58 | 0.64 |
| 4.15 | 0.81 | 0.73 | 0.59 | 0.63 | 0.54 | 0.60 |
| 4.25 | 0.93 | 0.75 | 0.65 | 0.67 | 0.58 | 0.57 |
| 4.35 | 0.99 | 0.90 | 0.71 | 0.76 | 0.61 | 0.57 |
| 4.45 | 0.97 | 0.94 | 0.80 | 0.84 | 0.67 | 0.60 |
| 4.55 | 1.01 | 1.06 | 0.80 | 0.99 | 0.75 | 0.62 |
| 4.65 | 0.97 | 1.17 | 0.89 | 1.08 | 0.83 | 0.68 |
| 4.75 | 0.99 | 1.17 | 1.01 | 1.17 | 0.95 | 0.78 |
| 4.85 | 1.03 | 1.19 | 1.04 | 1.16 | 1.02 | 0.82 |
| 4.95 | 1.17 | 1.19 | 1.09 | 1.21 | 1.11 | 0.96 |
| 5.05 | 0.91 | 1.26 | 1.12 | 1.28 | 1.16 | 1.02 |
| 5.15 | 1.06 | 1.23 | 1.17 | 1.27 | 1.18 | 1.13 |
| 5.25 | 0.96 | 1.19 | 1.17 | 1.23 | 1.24 | 1.16 |
| 5.35 | 1.04 | 1.25 | 1.17 | 1.23 | 1.23 | 1.21 |
| 5.45 | 1.06 | 1.25 | 1.16 | 1.13 | 1.21 | 1.24 |
| 5.55 | 1.13 | 1.15 | 1.22 | 1.15 | 1.21 | 1.23 |
| 5.65 | 1.06 | 1.16 | 1.17 | 1.11 | 1.19 | 1.24 |
| 5.75 | 1.09 | 1.12 | 1.14 | 1.10 | 1.13 | 1.21 |
| 5.85 | 0.93 | 1.05 | 1.11 | 1.02 | 1.12 | 1.18 |
| 5.95 | 1.01 | 0.96 | 1.09 | 1.00 | 1.06 | 1.14 |

At 3350 K:

| r (Å) | Ga–Ga | Ga–Mo | Ga–Hf | Mo–Mo | Mo–Hf | Hf–Hf |
| --- | --- | --- | --- | --- | --- | --- |
| 1.95 | 0 | 0 | 0 | 0.01 | 0 | 0 |
| 2.05 | 0.05 | 0 | 0 | 0.07 | 0 | 0 |
| 2.15 | 0.34 | 0.05 | 0 | 0.23 | 0.02 | 0 |
| 2.25 | 0.59 | 0.31 | 0.04 | 0.75 | 0.13 | 0 |
| 2.35 | 1.16 | 0.74 | 0.28 | 1.20 | 0.38 | 0.03 |
| 2.45 | 1.47 | 1.39 | 0.68 | 1.76 | 0.88 | 0.11 |
| 2.55 | 1.08 | 1.81 | 1.37 | 1.96 | 1.44 | 0.28 |
| 2.65 | 1.14 | 2.04 | 2.00 | 1.99 | 1.95 | 0.66 |
| 2.75 | 1.38 | 2.20 | 2.28 | 1.89 | 2.32 | 1.11 |
| 2.85 | 1.21 | 1.80 | 2.54 | 1.62 | 2.37 | 1.60 |
| 2.95 | 1.46 | 1.64 | 2.34 | 1.48 | 2.24 | 1.98 |
| 3.05 | 0.84 | 1.39 | 1.99 | 1.26 | 2.09 | 2.13 |
| 3.15 | 1.01 | 1.11 | 1.74 | 1.07 | 1.78 | 2.12 |
| 3.25 | 0.96 | 0.92 | 1.41 | 0.97 | 1.55 | 2.02 |
| 3.35 | 0.90 | 0.89 | 1.18 | 0.95 | 1.26 | 1.83 |
| 3.45 | 0.74 | 0.74 | 1.03 | 0.82 | 1.09 | 1.55 |
| 3.55 | 0.80 | 0.70 | 0.89 | 0.72 | 0.95 | 1.31 |
| 3.65 | 0.79 | 0.62 | 0.79 | 0.64 | 0.84 | 1.14 |
| 3.75 | 0.83 | 0.67 | 0.71 | 0.62 | 0.76 | 0.97 |
| 3.85 | 0.87 | 0.62 | 0.64 | 0.58 | 0.64 | 0.85 |
| 3.95 | 0.98 | 0.67 | 0.60 | 0.54 | 0.61 | 0.75 |
| 4.05 | 0.87 | 0.69 | 0.60 | 0.58 | 0.61 | 0.70 |
| 4.15 | 0.62 | 0.74 | 0.62 | 0.63 | 0.60 | 0.64 |
| 4.25 | 1.11 | 0.83 | 0.65 | 0.66 | 0.60 | 0.60 |
| 4.35 | 0.93 | 0.90 | 0.69 | 0.75 | 0.65 | 0.61 |
| 4.45 | 1.00 | 1.01 | 0.75 | 0.81 | 0.69 | 0.63 |
| 4.55 | 0.93 | 1.02 | 0.83 | 0.92 | 0.76 | 0.64 |
| 4.65 | 0.79 | 1.09 | 0.88 | 0.99 | 0.84 | 0.70 |
| 4.75 | 1.31 | 1.14 | 0.92 | 1.07 | 0.93 | 0.77 |
| 4.85 | 1.00 | 1.15 | 1.01 | 1.08 | 1.02 | 0.84 |
| 4.95 | 1.22 | 1.27 | 1.03 | 1.19 | 1.06 | 0.93 |
| 5.05 | 1.00 | 1.29 | 1.11 | 1.19 | 1.15 | 1.01 |
| 5.15 | 1.12 | 1.24 | 1.15 | 1.22 | 1.17 | 1.08 |
| 5.25 | 1.09 | 1.28 | 1.16 | 1.20 | 1.21 | 1.13 |
| 5.35 | 1.10 | 1.17 | 1.16 | 1.20 | 1.21 | 1.18 |
| 5.45 | 1.14 | 1.24 | 1.17 | 1.16 | 1.22 | 1.22 |
| 5.55 | 1.09 | 1.15 | 1.17 | 1.14 | 1.20 | 1.20 |
| 5.65 | 1.11 | 1.14 | 1.11 | 1.08 | 1.17 | 1.22 |
| 5.75 | 1.07 | 1.10 | 1.11 | 1.03 | 1.15 | 1.18 |
| 5.85 | 0.99 | 1.04 | 1.10 | 1.01 | 1.10 | 1.18 |
| 5.95 | 0.98 | 0.99 | 1.03 | 0.97 | 1.08 | 1.12 |

At 3770 K:

| r (Å) | Ga–Ga | Ga–Mo | Ga–Hf | Mo–Mo | Mo–Hf | Hf–Hf |
| --- | --- | --- | --- | --- | --- | --- |
| 1.85 | 0 | 0 | 0 | 0.01 | 0 | 0 |
| 1.95 | 0 | 0 | 0 | 0.01 | 0 | 0 |
| 2.05 | 0.05 | 0.01 | 0 | 0.10 | 0.01 | 0 |
| 2.15 | 0.35 | 0.09 | 0.01 | 0.34 | 0.04 | 0 |
| 2.25 | 0.80 | 0.32 | 0.10 | 0.76 | 0.18 | 0.01 |
| 2.35 | 0.85 | 0.81 | 0.28 | 1.32 | 0.47 | 0.05 |
| 2.45 | 1.19 | 1.24 | 0.90 | 1.73 | 0.94 | 0.15 |
| 2.55 | 1.63 | 1.58 | 1.46 | 2.08 | 1.49 | 0.35 |
| 2.65 | 1.45 | 1.64 | 2.04 | 1.94 | 1.87 | 0.74 |
| 2.75 | 1.87 | 1.75 | 2.33 | 1.86 | 2.25 | 1.14 |
| 2.85 | 1.26 | 1.55 | 2.48 | 1.68 | 2.24 | 1.58 |
| 2.95 | 1.37 | 1.37 | 2.21 | 1.47 | 2.17 | 1.86 |
| 3.05 | 1.28 | 1.24 | 2.03 | 1.32 | 1.95 | 2.00 |
| 3.15 | 1.03 | 0.98 | 1.67 | 1.19 | 1.73 | 2.07 |
| 3.25 | 1.11 | 0.87 | 1.39 | 0.98 | 1.51 | 1.87 |
| 3.35 | 1.04 | 0.73 | 1.26 | 0.90 | 1.29 | 1.71 |
| 3.45 | 0.91 | 0.70 | 1.12 | 0.81 | 1.13 | 1.53 |
| 3.55 | 0.91 | 0.60 | 0.97 | 0.74 | 1.01 | 1.34 |
| 3.65 | 0.72 | 0.54 | 0.80 | 0.64 | 0.85 | 1.13 |
| 3.75 | 0.83 | 0.62 | 0.77 | 0.63 | 0.80 | 0.98 |
| 3.85 | 0.81 | 0.62 | 0.67 | 0.59 | 0.72 | 0.88 |
| 3.95 | 0.85 | 0.62 | 0.68 | 0.61 | 0.67 | 0.77 |
| 4.05 | 0.72 | 0.70 | 0.67 | 0.62 | 0.65 | 0.72 |
| 4.15 | 1.06 | 0.76 | 0.68 | 0.67 | 0.62 | 0.66 |
| 4.25 | 0.71 | 0.76 | 0.71 | 0.71 | 0.64 | 0.68 |
| 4.35 | 0.81 | 0.88 | 0.73 | 0.77 | 0.67 | 0.64 |
| 4.45 | 1.03 | 0.88 | 0.78 | 0.86 | 0.72 | 0.66 |
| 4.55 | 1.02 | 0.91 | 0.83 | 0.93 | 0.77 | 0.71 |
| 4.65 | 1.05 | 1.02 | 0.91 | 0.99 | 0.85 | 0.73 |
| 4.75 | 1.18 | 1.09 | 0.93 | 1.08 | 0.91 | 0.81 |
| 4.85 | 1.15 | 1.10 | 1.00 | 1.14 | 0.99 | 0.84 |
| 4.95 | 1.15 | 1.10 | 1.07 | 1.22 | 1.05 | 0.92 |
| 5.05 | 1.04 | 1.14 | 1.07 | 1.19 | 1.09 | 0.99 |
| 5.15 | 1.10 | 1.19 | 1.14 | 1.22 | 1.13 | 1.06 |
| 5.25 | 1.11 | 1.14 | 1.16 | 1.19 | 1.18 | 1.11 |
| 5.35 | 1.15 | 1.11 | 1.17 | 1.18 | 1.19 | 1.15 |
| 5.45 | 1.09 | 1.12 | 1.14 | 1.18 | 1.18 | 1.19 |
| 5.55 | 1.08 | 1.16 | 1.17 | 1.15 | 1.16 | 1.18 |
| 5.65 | 1.05 | 1.08 | 1.16 | 1.14 | 1.16 | 1.18 |
| 5.75 | 1.16 | 1.06 | 1.16 | 1.05 | 1.14 | 1.16 |
| 5.85 | 1.06 | 1.05 | 1.07 | 1.03 | 1.10 | 1.15 |
| 5.95 | 0.92 | 1.00 | 1.08 | 1.01 | 1.06 | 1.13 |

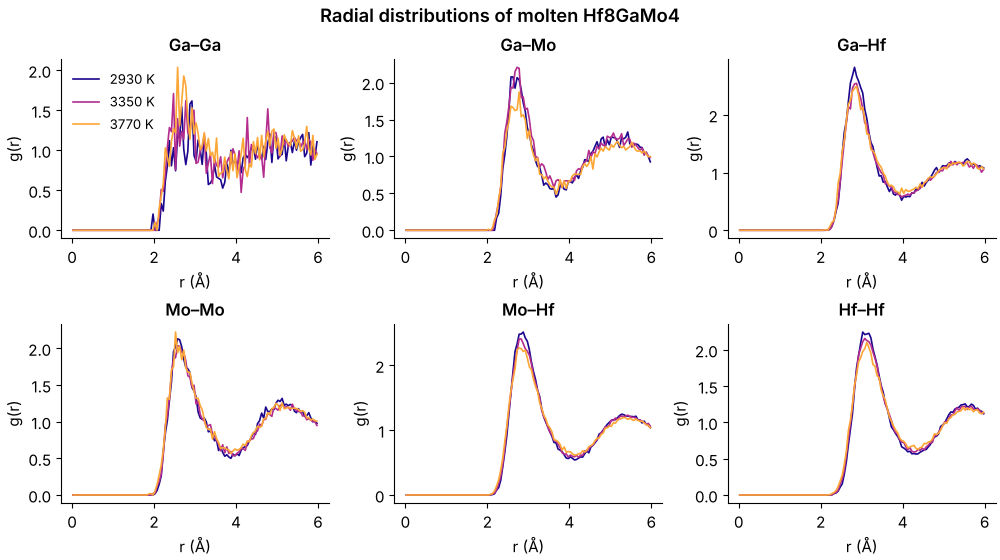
The radial distribution of each pair of elements in molten Hf8GaMo4, at 2930, 3350 and 3770 K.

The number of neighbours is the integral of 4πr²ρ g(r) out to the minimum after the first peak, on the finer steps. A peak under 0.8 doesn't count, and a pair is left out unless g(r), smoothed, then falls to under 1 and under 0.6 of the peak within the range gathered.

| T (K) | Pair | Peak (Å) | Height | Minimum (Å) | Of the second round the first | Of the first round the second |
| --- | --- | --- | --- | --- | --- | --- |
| 2930 | Ga–Ga | 2.93 | 1.6 | 3.65 | 0.51 | 0.51 |
| 3350 | Ga–Ga | 2.48 | 1.7 | 4.15 | 0.84 | 0.84 |
| 3770 | Ga–Ga | 2.73 | 1.9 | 3.70 | 0.65 | 0.65 |
| 2930 | Ga–Mo | 2.62 | 2.1 | 3.70 | 2.49 | 0.62 |
| 3350 | Ga–Mo | 2.73 | 2.2 | 3.85 | 2.94 | 0.74 |
| 3770 | Ga–Mo | 2.78 | 1.9 | 3.70 | 2.31 | 0.58 |
| 2930 | Ga–Hf | 2.83 | 2.8 | 4.05 | 7.99 | 1.00 |
| 3350 | Ga–Hf | 2.88 | 2.5 | 4.00 | 7.43 | 0.93 |
| 3770 | Ga–Hf | 2.88 | 2.5 | 3.95 | 7.33 | 0.92 |
| 2930 | Mo–Mo | 2.58 | 2.1 | 3.90 | 3.07 | 3.07 |
| 3350 | Mo–Mo | 2.58 | 2.0 | 3.95 | 3.16 | 3.16 |
| 3770 | Mo–Mo | 2.53 | 2.2 | 3.90 | 3.09 | 3.09 |
| 2930 | Mo–Hf | 2.88 | 2.5 | 4.15 | 8.40 | 4.20 |
| 3350 | Mo–Hf | 2.78 | 2.4 | 4.15 | 8.21 | 4.10 |
| 3770 | Mo–Hf | 2.78 | 2.3 | 4.20 | 8.32 | 4.16 |
| 2930 | Hf–Hf | 3.03 | 2.2 | 4.35 | 8.97 | 8.97 |
| 3350 | Hf–Hf | 3.08 | 2.2 | 4.35 | 8.89 | 8.89 |
| 3770 | Hf–Hf | 3.12 | 2.1 | 4.40 | 8.93 | 8.93 |

## Diffusion

The mean squared displacement of Ga, in Å²:

| Time (ps) | 2930 K | 3350 K | 3770 K |
| --- | --- | --- | --- |
| 0.1 | 0.56 | 0.65 | 0.74 |
| 0.2 | 0.96 | 1.17 | 1.39 |
| 0.3 | 1.36 | 1.70 | 2.07 |
| 0.4 | 1.73 | 2.19 | 2.70 |
| 0.7 | 2.80 | 3.66 | 4.62 |
| 1.2 | 4.51 | 6.08 | 7.81 |
| 1.9 | 6.79 | 9.53 | 12.19 |
| 3.1 | 10.77 | 15.60 | 19.29 |
| 5.0 | 16.97 | 26.02 | 30.35 |
| 7.5 | 24.77 | 40.72 | 46.29 |
| 10.0 | 31.69 | 54.56 | 60.31 |
| 12.5 | 38.79 | 69.08 | 73.56 |
| 15.0 | 46.42 | 83.40 | 86.61 |
| 17.5 | 53.11 | 96.38 | 99.99 |
| 20.0 | 59.87 | 110.99 | 114.70 |

The mean squared displacement of Mo, in Å²:

| Time (ps) | 2930 K | 3350 K | 3770 K |
| --- | --- | --- | --- |
| 0.1 | 0.48 | 0.54 | 0.62 |
| 0.2 | 0.88 | 1.05 | 1.24 |
| 0.3 | 1.22 | 1.50 | 1.80 |
| 0.4 | 1.53 | 1.93 | 2.35 |
| 0.7 | 2.44 | 3.21 | 4.01 |
| 1.2 | 3.93 | 5.35 | 6.76 |
| 1.9 | 5.99 | 8.35 | 10.60 |
| 3.1 | 9.43 | 13.61 | 16.98 |
| 5.0 | 14.93 | 22.08 | 26.77 |
| 7.5 | 22.29 | 33.69 | 38.84 |
| 10.0 | 29.22 | 45.35 | 49.72 |
| 12.5 | 36.18 | 56.59 | 60.67 |
| 15.0 | 42.85 | 68.41 | 71.74 |
| 17.5 | 49.54 | 79.54 | 83.27 |
| 20.0 | 55.99 | 90.20 | 93.47 |

The mean squared displacement of Hf, in Å²:

| Time (ps) | 2930 K | 3350 K | 3770 K |
| --- | --- | --- | --- |
| 0.1 | 0.31 | 0.35 | 0.40 |
| 0.2 | 0.71 | 0.83 | 0.98 |
| 0.3 | 0.99 | 1.19 | 1.45 |
| 0.4 | 1.25 | 1.54 | 1.90 |
| 0.7 | 2.01 | 2.56 | 3.29 |
| 1.2 | 3.22 | 4.24 | 5.62 |
| 1.9 | 4.88 | 6.61 | 8.90 |
| 3.1 | 7.74 | 10.76 | 14.48 |
| 5.0 | 12.24 | 17.34 | 23.31 |
| 7.5 | 18.50 | 26.60 | 35.21 |
| 10.0 | 24.33 | 35.23 | 46.23 |
| 12.5 | 29.96 | 43.75 | 57.34 |
| 15.0 | 36.16 | 52.00 | 69.15 |
| 17.5 | 41.87 | 60.55 | 80.18 |
| 20.0 | 48.55 | 68.60 | 91.64 |

D is a sixth of the slope between a tenth and four tenths of the run, with an error from resampling the atoms. The table has it in 10⁻⁵ cm²/s, which is a tenth of an Å²/ps.

| Element | 2930 K | 3350 K | 3770 K |
| --- | --- | --- | --- |
| Ga | 4.75 ± 0.49 | 9.38 ± 1.29 | 9.18 ± 1.06 |
| Mo | 4.54 ± 0.32 | 7.58 ± 0.45 | 7.38 ± 0.53 |
| Hf | 3.98 ± 0.23 | 5.66 ± 0.32 | 7.55 ± 0.36 |

## Viscosity

The viscosity is V/kT times the integral of a shear stress's correlation with itself. Five independent shear stresses were followed, each in two halves of the run, and the error is the standard error of those ten. The table has the integral in mPa s against its upper limit.

| Limit (ps) | 2930 K | 3350 K | 3770 K |
| --- | --- | --- | --- |
| 0.2 | 3.59 ± 0.19 | 2.93 ± 0.15 | 3.01 ± 0.16 |
| 0.4 | 4.35 ± 0.33 | 3.25 ± 0.22 | 3.27 ± 0.28 |
| 0.6 | 4.82 ± 0.38 | 3.27 ± 0.27 | 3.25 ± 0.33 |
| 0.8 | 5.19 ± 0.48 | 3.13 ± 0.29 | 3.27 ± 0.41 |
| 1.0 | 5.27 ± 0.61 | 3.05 ± 0.27 | 3.28 ± 0.47 |
| 1.2 | 5.26 ± 0.71 | 3.02 ± 0.35 | 3.28 ± 0.45 |
| 1.4 | 5.30 ± 0.77 | 3.11 ± 0.43 | 3.33 ± 0.46 |
| 1.6 | 5.41 ± 0.87 | 3.15 ± 0.46 | 3.53 ± 0.50 |
| 1.8 | 5.58 ± 0.95 | 3.16 ± 0.41 | 3.54 ± 0.55 |
| 2.0 | 5.83 ± 1.03 | 3.28 ± 0.37 | 3.38 ± 0.62 |
| 2.2 | 5.80 ± 1.19 | 3.42 ± 0.37 | 3.20 ± 0.69 |
| 2.4 | 5.69 ± 1.33 | 3.61 ± 0.39 | 3.07 ± 0.76 |
| 2.6 | 5.65 ± 1.44 | 3.71 ± 0.43 | 3.01 ± 0.81 |
| 2.8 | 5.70 ± 1.51 | 3.60 ± 0.48 | 2.73 ± 0.94 |
| 3.0 | 5.75 ± 1.58 | 3.29 ± 0.53 | 2.48 ± 1.09 |
| 3.2 | 5.83 ± 1.64 | 3.16 ± 0.56 | 2.74 ± 1.18 |
| 3.4 | 5.62 ± 1.72 | 3.36 ± 0.55 | 3.16 ± 1.29 |
| 3.6 | 5.41 ± 1.78 | 3.64 ± 0.58 | 3.34 ± 1.32 |
| 3.8 | 5.19 ± 1.77 | 3.55 ± 0.62 | 3.29 ± 1.29 |
| 4.0 | 5.25 ± 1.76 | 3.24 ± 0.65 | 3.09 ± 1.27 |

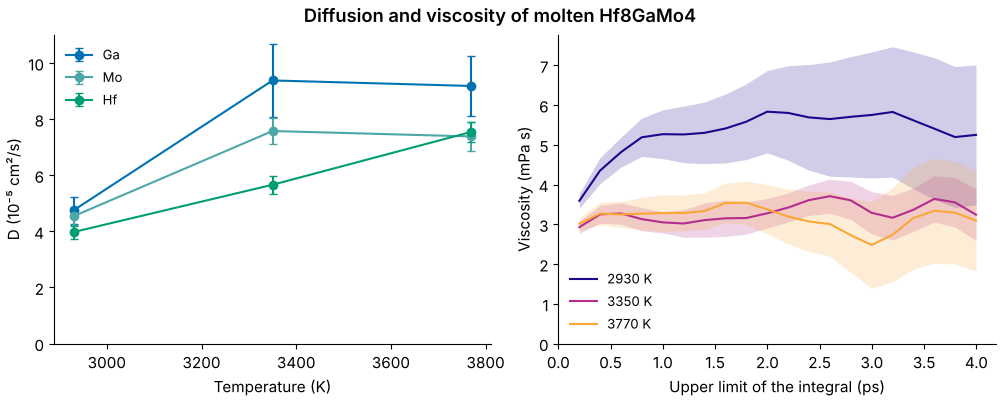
Each element's diffusion coefficient in molten Hf8GaMo4 against temperature (left), and the Green–Kubo integral of its shear stress with its standard error (right). Its noise grows with the limit, so a viscosity is read from the first stretch that rises by under 15%, if there is one, and leaves out any later drift.

Noise grows with the limit, so the value taken is the mean over the first stretch, from 0.6, 1, 1.4 or 2 ps to twice that, in which the integral rises by under 15%. Half that stretch's change is added to its error in quadrature. Failing such a stretch the last is used, and gives only a lower limit if the rise is larger than the error. At 2930 K it is 5.13 ± 0.59 mPa s, from 0.6 to 1.2 ps. At 3350 K it is 3.12 ± 0.32 mPa s, from 0.6 to 1.2 ps. At 3770 K it is 3.27 ± 0.41 mPa s, from 0.6 to 1.2 ps.
